# Raman spectra of a single crystal: LiScAlPbBr9, polymorph F1

The nominal charges in LiScAlPbBr9 are Li +1, Sc +3, Al +3, Pb +2 and Br -1.

The state of this polymorph that was run is F1-1.

The modes are from r²SCAN+rVV10, and the response to a field from r²SCAN, in our DFT code.

A single crystal shows a mode's Raman tensor entry by entry. With the laser polarised along i and the analyser along j, a line's area goes as the square of the entry ij, summed over a degenerate mode's partners, times (ν₀ − ν)⁴ (n + 1)/ν, as in a powder. The tensors are those calculated for the Raman spectrum, in the Cartesian axes of the relaxed cell, and are printed in its log.

The largest area is that of the mode at 141 cm⁻¹ (A) in the geometry yy, where the squared entry is 4.0517 Å⁴/amu. With that as 100, at 532 nm and 300 K, the areas are:

| cm⁻¹ | Symmetry | xx | yy | zz | yz | xz | xy |
| --- | --- | --- | --- | --- | --- | --- | --- |
| 21.2 | A | 0.7 | 19.2 | 8.1 | 2.2 | 0.0 | 0.7 |
| 22.6 | A | 0.3 | 29.4 | 22.7 | 4.2 | 0.1 | 7.7 |
| 25.7 | A | 2.6 | 11.9 | 3.1 | 0.1 | 1.3 | 1.6 |
| 27.9 | A | 0.0 | 5.3 | 4.0 | 0.7 | 0.3 | 0.9 |
| 29.6 | A | 1.6 | 0.1 | 1.0 | 4.1 | 0.0 | 0.1 |
| 33.6 | A | 0.6 | 12.1 | 18.6 | 1.0 | 0.0 | 0.3 |
| 36.0 | A | 0.5 | 1.1 | 3.9 | 28.1 | 0.4 | 2.5 |
| 38.7 | A | 1.9 | 0.0 | 4.0 | 0.1 | 0.1 | 0.0 |
| 43.3 | A | 3.6 | 1.1 | 21.3 | 4.5 | 0.0 | 1.3 |
| 45.6 | A | 0.9 | 0.0 | 28.3 | 3.7 | 0.0 | 1.3 |
| 48.0 | A | 1.0 | 0.0 | 4.7 | 0.0 | 1.6 | 0.2 |
| 49.0 | A | 2.2 | 5.8 | 30.6 | 4.5 | 3.5 | 0.0 |
| 50.0 | A | 0.0 | 0.0 | 4.2 | 2.1 | 3.2 | 0.0 |
| 52.7 | A | 0.0 | 0.1 | 0.1 | 0.2 | 0.1 | 0.1 |
| 57.7 | A | 0.0 | 0.2 | 0.0 | 2.8 | 0.2 | 0.5 |
| 60.4 | A | 1.4 | 5.9 | 2.0 | 5.8 | 0.7 | 4.1 |
| 63.7 | A | 5.0 | 5.0 | 8.8 | 10.0 | 4.1 | 0.1 |
| 66.3 | A | 0.1 | 2.3 | 6.1 | 1.3 | 1.4 | 0.7 |
| 67.1 | A | 0.1 | 1.6 | 2.6 | 1.1 | 1.8 | 1.6 |
| 68.7 | A | 4.6 | 0.1 | 0.2 | 3.2 | 0.0 | 0.4 |
| 70.3 | A | 0.0 | 0.0 | 0.3 | 0.2 | 0.1 | 0.0 |
| 72.9 | A | 11.7 | 0.4 | 12.5 | 0.2 | 0.3 | 1.2 |
| 74.1 | A | 0.9 | 0.0 | 1.1 | 0.1 | 0.2 | 0.0 |
| 75.0 | A | 3.7 | 1.4 | 2.6 | 3.4 | 0.5 | 0.0 |
| 77.2 | A | 10.6 | 10.0 | 1.5 | 6.1 | 2.3 | 1.8 |
| 78.6 | A | 7.6 | 3.7 | 13.5 | 0.2 | 0.9 | 0.3 |
| 79.3 | A | 1.9 | 2.4 | 10.3 | 21.3 | 0.8 | 1.8 |
| 85.6 | A | 2.8 | 1.9 | 1.8 | 0.1 | 0.2 | 0.2 |
| 89.4 | A | 0.0 | 0.0 | 0.1 | 6.8 | 0.9 | 0.1 |
| 96.7 | A | 1.0 | 0.2 | 1.3 | 0.4 | 1.3 | 4.5 |
| 97.9 | A | 0.2 | 0.4 | 0.0 | 4.3 | 0.3 | 0.0 |
| 99.4 | A | 9.0 | 3.3 | 0.3 | 6.5 | 1.8 | 0.3 |
| 100.5 | A | 5.3 | 0.0 | 0.1 | 10.9 | 1.1 | 0.0 |
| 102.0 | A | 1.0 | 0.6 | 0.2 | 2.5 | 0.0 | 0.3 |
| 103.9 | A | 9.0 | 0.0 | 1.6 | 0.5 | 0.8 | 0.9 |
| 105.0 | A | 0.0 | 2.2 | 0.1 | 1.4 | 6.8 | 0.1 |
| 105.6 | A | 0.8 | 0.5 | 1.1 | 3.9 | 0.0 | 0.7 |
| 108.4 | A | 0.6 | 1.0 | 1.3 | 0.2 | 1.3 | 0.5 |
| 109.6 | A | 3.1 | 13.6 | 1.5 | 0.3 | 8.0 | 7.7 |
| 111.4 | A | 0.5 | 0.4 | 0.0 | 0.0 | 0.1 | 0.0 |
| 113.4 | A | 0.0 | 6.9 | 14.8 | 0.0 | 21.6 | 1.5 |
| 114.8 | A | 0.3 | 0.2 | 0.0 | 8.3 | 0.7 | 1.9 |
| 117.5 | A | 1.1 | 2.1 | 0.7 | 4.1 | 0.2 | 1.3 |
| 119.4 | A | 0.3 | 1.5 | 0.2 | 2.9 | 0.1 | 1.8 |
| 121.3 | A | 0.3 | 0.7 | 0.0 | 0.6 | 0.7 | 0.3 |
| 122.3 | A | 0.6 | 3.0 | 1.2 | 0.0 | 0.0 | 0.1 |
| 126.9 | A | 0.0 | 12.4 | 3.6 | 1.1 | 3.5 | 0.0 |
| 129.2 | A | 0.9 | 0.4 | 0.0 | 0.2 | 0.1 | 0.3 |
| 131.4 | A | 3.1 | 12.1 | 0.5 | 2.0 | 0.9 | 1.3 |
| 134.4 | A | 0.1 | 5.2 | 2.8 | 1.8 | 1.1 | 0.1 |
| 136.5 | A | 0.4 | 0.5 | 1.6 | 1.0 | 0.0 | 0.1 |
| 137.0 | A | 8.4 | 20.1 | 2.4 | 7.4 | 1.3 | 0.0 |
| 141.3 | A | 0.0 | 100.0 | 38.6 | 1.0 | 0.3 | 1.1 |
| 162.3 | A | 0.5 | 2.6 | 0.3 | 0.4 | 0.0 | 0.0 |
| 165.4 | A | 12.4 | 69.9 | 21.8 | 7.9 | 0.1 | 0.1 |
| 170.4 | A | 0.1 | 0.8 | 0.2 | 0.0 | 0.0 | 0.0 |
| 189.5 | A | 0.2 | 0.2 | 5.7 | 0.9 | 0.0 | 0.0 |
| 198.5 | A | 0.1 | 0.2 | 0.1 | 0.0 | 0.0 | 0.0 |
| 207.8 | A | 29.1 | 34.3 | 53.8 | 0.3 | 0.8 | 0.0 |
| 208.1 | A | 1.1 | 1.5 | 2.8 | 0.1 | 0.0 | 0.0 |
| 227.4 | A | 0.0 | 0.4 | 3.1 | 0.3 | 0.1 | 0.0 |
| 231.3 | A | 0.0 | 8.3 | 2.0 | 1.0 | 2.7 | 0.0 |
| 238.6 | A | 0.0 | 0.5 | 0.5 | 0.1 | 0.0 | 0.1 |
| 241.2 | A | 0.0 | 1.6 | 0.2 | 0.8 | 0.1 | 0.9 |
| 243.9 | A | 0.0 | 0.1 | 0.5 | 0.0 | 0.0 | 0.0 |
| 263.1 | A | 0.5 | 0.3 | 0.2 | 0.2 | 0.0 | 0.0 |
| 275.5 | A | 8.6 | 7.5 | 13.1 | 1.2 | 1.9 | 2.1 |
| 281.0 | A | 0.7 | 0.2 | 0.6 | 0.0 | 0.0 | 0.0 |
| 304.6 | A | 0.1 | 0.1 | 0.2 | 0.0 | 0.0 | 0.0 |
| 376.8 | A | 0.6 | 0.3 | 0.1 | 2.7 | 0.1 | 0.0 |
| 385.5 | A | 0.0 | 0.0 | 0.0 | 0.0 | 0.0 | 0.0 |
| 398.5 | A | 0.0 | 0.0 | 0.3 | 0.0 | 0.0 | 0.1 |
| 408.1 | A | 0.1 | 0.2 | 2.0 | 1.2 | 0.1 | 0.5 |
| 413.0 | A | 0.2 | 0.1 | 0.0 | 0.1 | 0.3 | 0.0 |
| 421.2 | A | 0.2 | 0.4 | 1.9 | 2.6 | 0.8 | 0.2 |

The polar modes' values are for transverse waves, and a geometry that makes a longitudinal or an oblique wave would shift them.

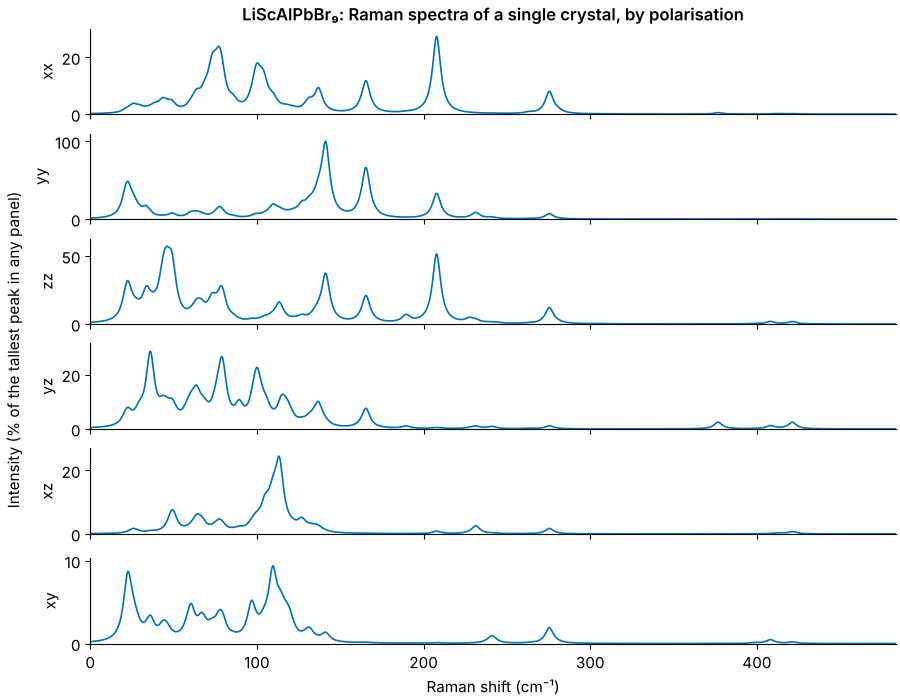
The Raman spectra of a single crystal of polymorph F1 of LiScAlPbBr9 at 532 nm and 300 K, with resonance left out. Each panel's two letters are the Cartesian axes along which the incoming and the scattered light are polarised, and each has its own scale. Lines are drawn 6 cm⁻¹ wide.
